# Local structure and the atoms' vibrations: SrLi2ThO4, polymorph F1

The nominal charges in SrLi2ThO4 are Sr +2, Li +1, Th +4 and O -2.

The potential here is PET-OMat (pet-omat-s v1.0.0), an open one that learned PBE and covers these elements. It has no spin–orbit coupling, and no bar covers that. Th is given a mass of 232.04, and the heat and damage of radioactive decay are left out.

Total scattering and X-ray absorption fine structure see distances between atoms, blurred by vibration. Neighbours tend to move together, so the blur is less than their separate motions would give. For two atoms joined by the unit vector d, the mean square relative displacement is σ² = d·U₁·d + d·U₂·d − 2⟨(d·u₁)(d·u₂)⟩, where U is an atom's own mean square displacement and the last term is summed over all the phonons with their phases.

Polymorph F1's values are those of ordering F1-1 (P-1, 16 atoms) alone. It stands for 100% of the weight at 300 K, which is its own and that of any other orderings that weren't calculated and are assigned to it. It is periodic, so disorder among the sites isn't included.

## Polymorph F1

The phonons are PET-OMat's, from a supercell of 352 atoms and a mesh of 10×10×10 wave vectors. Distances are those of its static structure, with no thermal expansion.

### Near contacts

Each row is a set of contacts that symmetry makes equal, in the first shell of its two elements. Two elements are listed if their shortest distance is within 1.25 times the larger of their nearest-neighbour distances. A shell ends at the widest gap in their distances that begins within 1.35 times the shortest. σ² is in Å². The last column is the share of the two atoms' separate motion at 300 K that their moving together removes.

| Pair | Length (Å) | In the primitive cell | σ² at 20 K | σ² at 100 K | σ² at 200 K | σ² at 300 K | σ² at 450 K | σ² at 600 K | Correlation |
| --- | --- | --- | --- | --- | --- | --- | --- | --- | --- |
| Li–Li | 2.402 | 1 | 0.0100 | 0.0102 | 0.0114 | 0.0134 | 0.0173 | 0.0216 | 41% |
| Li–Li | 2.592 | 1 | 0.0115 | 0.0119 | 0.0136 | 0.0166 | 0.0219 | 0.0278 | 31% |
| Li–Li | 2.594 | 1 | 0.0115 | 0.0119 | 0.0137 | 0.0166 | 0.0221 | 0.0280 | 31% |
| Li–O | 1.959 | 1 | 0.0076 | 0.0078 | 0.0086 | 0.0102 | 0.0133 | 0.0167 | 39% |
| Li–O | 1.960 | 1 | 0.0076 | 0.0078 | 0.0086 | 0.0102 | 0.0133 | 0.0167 | 39% |
| Li–O | 1.989 | 1 | 0.0082 | 0.0084 | 0.0096 | 0.0116 | 0.0153 | 0.0194 | 38% |
| Li–O | 1.989 | 1 | 0.0082 | 0.0084 | 0.0096 | 0.0116 | 0.0154 | 0.0194 | 38% |
| Li–O | 2.003 | 1 | 0.0082 | 0.0083 | 0.0095 | 0.0114 | 0.0150 | 0.0190 | 34% |
| Li–O | 2.004 | 1 | 0.0082 | 0.0084 | 0.0095 | 0.0115 | 0.0151 | 0.0191 | 34% |
| Li–O | 2.007 | 1 | 0.0091 | 0.0093 | 0.0108 | 0.0133 | 0.0179 | 0.0228 | 37% |
| Li–O | 2.009 | 1 | 0.0092 | 0.0094 | 0.0110 | 0.0135 | 0.0181 | 0.0232 | 36% |
| Li–O | 2.051 | 1 | 0.0088 | 0.0092 | 0.0109 | 0.0134 | 0.0181 | 0.0231 | 26% |
| Li–O | 2.051 | 1 | 0.0088 | 0.0092 | 0.0108 | 0.0134 | 0.0180 | 0.0230 | 26% |
| Li–O | 2.063 | 1 | 0.0097 | 0.0101 | 0.0121 | 0.0152 | 0.0206 | 0.0265 | 26% |
| Li–O | 2.064 | 1 | 0.0091 | 0.0095 | 0.0112 | 0.0139 | 0.0188 | 0.0240 | 23% |
| Li–O | 2.064 | 1 | 0.0096 | 0.0100 | 0.0121 | 0.0151 | 0.0206 | 0.0264 | 26% |
| Li–O | 2.067 | 1 | 0.0092 | 0.0095 | 0.0113 | 0.0140 | 0.0189 | 0.0242 | 22% |
| Li–O | 2.072 | 1 | 0.0106 | 0.0111 | 0.0135 | 0.0173 | 0.0237 | 0.0306 | 24% |
| Li–O | 2.074 | 1 | 0.0107 | 0.0111 | 0.0136 | 0.0174 | 0.0239 | 0.0308 | 24% |
| Sr–Li | 2.839 | 1 | 0.0064 | 0.0068 | 0.0080 | 0.0100 | 0.0134 | 0.0170 | 43% |
| Sr–Li | 2.840 | 1 | 0.0064 | 0.0068 | 0.0080 | 0.0099 | 0.0133 | 0.0170 | 43% |
| Sr–Li | 3.094 | 1 | 0.0074 | 0.0079 | 0.0098 | 0.0124 | 0.0171 | 0.0220 | 32% |
| Sr–Li | 3.096 | 1 | 0.0074 | 0.0079 | 0.0097 | 0.0124 | 0.0170 | 0.0218 | 32% |
| Sr–Li | 3.277 | 1 | 0.0083 | 0.0092 | 0.0121 | 0.0160 | 0.0223 | 0.0290 | 26% |
| Sr–Li | 3.279 | 1 | 0.0083 | 0.0092 | 0.0122 | 0.0160 | 0.0223 | 0.0290 | 25% |
| Sr–Li | 3.451 | 1 | 0.0081 | 0.0091 | 0.0119 | 0.0157 | 0.0219 | 0.0284 | 24% |
| Sr–Li | 3.452 | 1 | 0.0082 | 0.0092 | 0.0121 | 0.0159 | 0.0222 | 0.0288 | 23% |
| Sr–Li | 3.483 | 1 | 0.0083 | 0.0093 | 0.0123 | 0.0162 | 0.0228 | 0.0295 | 21% |
| Sr–Li | 3.483 | 1 | 0.0083 | 0.0093 | 0.0124 | 0.0163 | 0.0229 | 0.0297 | 21% |
| Sr–Li | 3.611 | 1 | 0.0072 | 0.0079 | 0.0101 | 0.0131 | 0.0180 | 0.0232 | 25% |
| Sr–Li | 3.613 | 1 | 0.0072 | 0.0079 | 0.0101 | 0.0131 | 0.0180 | 0.0232 | 25% |
| Sr–Li | 3.744 | 1 | 0.0078 | 0.0094 | 0.0130 | 0.0173 | 0.0244 | 0.0317 | 18% |
| Sr–Li | 3.744 | 1 | 0.0078 | 0.0094 | 0.0129 | 0.0172 | 0.0242 | 0.0315 | 18% |
| Li–Th | 2.946 | 1 | 0.0056 | 0.0058 | 0.0066 | 0.0080 | 0.0105 | 0.0132 | 46% |
| Li–Th | 2.947 | 1 | 0.0056 | 0.0058 | 0.0066 | 0.0080 | 0.0105 | 0.0133 | 46% |
| Li–Th | 3.000 | 1 | 0.0054 | 0.0056 | 0.0064 | 0.0076 | 0.0099 | 0.0125 | 43% |
| Li–Th | 3.001 | 1 | 0.0054 | 0.0056 | 0.0064 | 0.0076 | 0.0099 | 0.0125 | 43% |
| Li–Th | 3.047 | 1 | 0.0057 | 0.0060 | 0.0070 | 0.0086 | 0.0113 | 0.0144 | 39% |
| Li–Th | 3.048 | 1 | 0.0057 | 0.0060 | 0.0070 | 0.0086 | 0.0114 | 0.0144 | 39% |
| Li–Th | 3.178 | 1 | 0.0067 | 0.0070 | 0.0084 | 0.0105 | 0.0142 | 0.0182 | 38% |
| Li–Th | 3.179 | 1 | 0.0067 | 0.0070 | 0.0084 | 0.0105 | 0.0143 | 0.0183 | 38% |
| Li–Th | 3.206 | 1 | 0.0070 | 0.0073 | 0.0088 | 0.0111 | 0.0152 | 0.0195 | 34% |
| Li–Th | 3.207 | 1 | 0.0070 | 0.0073 | 0.0088 | 0.0111 | 0.0152 | 0.0195 | 33% |
| Li–Th | 3.448 | 1 | 0.0071 | 0.0077 | 0.0096 | 0.0123 | 0.0170 | 0.0219 | 27% |
| Li–Th | 3.448 | 1 | 0.0071 | 0.0076 | 0.0095 | 0.0122 | 0.0168 | 0.0216 | 28% |
| Li–Th | 3.677 | 1 | 0.0062 | 0.0068 | 0.0085 | 0.0107 | 0.0145 | 0.0187 | 29% |
| Li–Th | 3.677 | 1 | 0.0062 | 0.0068 | 0.0084 | 0.0106 | 0.0145 | 0.0186 | 29% |
| Sr–O | 2.515 | 1 | 0.0039 | 0.0044 | 0.0059 | 0.0077 | 0.0108 | 0.0140 | 40% |
| Sr–O | 2.515 | 1 | 0.0039 | 0.0044 | 0.0058 | 0.0077 | 0.0108 | 0.0140 | 40% |
| Sr–O | 2.539 | 1 | 0.0043 | 0.0048 | 0.0065 | 0.0087 | 0.0123 | 0.0160 | 41% |
| Sr–O | 2.540 | 1 | 0.0043 | 0.0048 | 0.0065 | 0.0087 | 0.0123 | 0.0160 | 41% |
| Sr–O | 2.568 | 1 | 0.0042 | 0.0048 | 0.0065 | 0.0087 | 0.0122 | 0.0159 | 35% |
| Sr–O | 2.571 | 1 | 0.0043 | 0.0048 | 0.0065 | 0.0087 | 0.0123 | 0.0160 | 35% |
| Sr–O | 2.591 | 1 | 0.0051 | 0.0057 | 0.0081 | 0.0110 | 0.0157 | 0.0205 | 30% |
| Sr–O | 2.592 | 1 | 0.0050 | 0.0057 | 0.0081 | 0.0110 | 0.0157 | 0.0205 | 30% |
| Sr–O | 2.624 | 1 | 0.0052 | 0.0063 | 0.0091 | 0.0126 | 0.0181 | 0.0237 | 30% |
| Sr–O | 2.626 | 1 | 0.0052 | 0.0063 | 0.0092 | 0.0127 | 0.0182 | 0.0239 | 29% |
| Sr–O | 2.652 | 1 | 0.0046 | 0.0055 | 0.0079 | 0.0108 | 0.0154 | 0.0201 | 22% |
| Sr–O | 2.652 | 1 | 0.0046 | 0.0055 | 0.0079 | 0.0108 | 0.0154 | 0.0202 | 22% |
| Sr–O | 3.154 | 1 | 0.0058 | 0.0082 | 0.0130 | 0.0184 | 0.0269 | 0.0355 | −2% |
| Sr–O | 3.157 | 1 | 0.0058 | 0.0082 | 0.0130 | 0.0184 | 0.0268 | 0.0354 | −2% |
| Th–O | 2.363 | 1 | 0.0032 | 0.0033 | 0.0040 | 0.0051 | 0.0070 | 0.0090 | 56% |
| Th–O | 2.363 | 1 | 0.0032 | 0.0033 | 0.0041 | 0.0051 | 0.0070 | 0.0090 | 56% |
| Th–O | 2.374 | 1 | 0.0035 | 0.0037 | 0.0047 | 0.0061 | 0.0084 | 0.0109 | 53% |
| Th–O | 2.375 | 1 | 0.0035 | 0.0037 | 0.0047 | 0.0061 | 0.0084 | 0.0109 | 53% |
| Th–O | 2.377 | 1 | 0.0032 | 0.0035 | 0.0043 | 0.0055 | 0.0076 | 0.0098 | 50% |
| Th–O | 2.378 | 1 | 0.0032 | 0.0035 | 0.0043 | 0.0056 | 0.0076 | 0.0098 | 50% |
| Th–O | 2.399 | 1 | 0.0035 | 0.0037 | 0.0047 | 0.0061 | 0.0084 | 0.0109 | 48% |
| Th–O | 2.401 | 1 | 0.0035 | 0.0037 | 0.0047 | 0.0061 | 0.0084 | 0.0109 | 48% |
| Th–O | 2.431 | 1 | 0.0036 | 0.0039 | 0.0051 | 0.0067 | 0.0093 | 0.0121 | 45% |
| Th–O | 2.432 | 1 | 0.0036 | 0.0039 | 0.0051 | 0.0066 | 0.0093 | 0.0120 | 45% |
| Th–O | 2.439 | 1 | 0.0038 | 0.0042 | 0.0054 | 0.0072 | 0.0101 | 0.0131 | 43% |
| Th–O | 2.439 | 1 | 0.0038 | 0.0041 | 0.0054 | 0.0071 | 0.0100 | 0.0130 | 43% |
| Th–O | 2.452 | 1 | 0.0037 | 0.0041 | 0.0053 | 0.0070 | 0.0098 | 0.0128 | 41% |
| Th–O | 2.452 | 1 | 0.0037 | 0.0041 | 0.0053 | 0.0070 | 0.0099 | 0.0128 | 41% |

Where a shell is narrow, a measurement sees its thermal σ² and the static variance of its lengths added together. By kind, and split at any gap of over 0.2 Å, these are:

| Pair | Contacts in the primitive cell | Mean length (Å) | Static variance (Å²) | Thermal σ² at 20 K (Å²) | At 300 K | Range of lengths (Å) | Range of σ² at 300 K |
| --- | --- | --- | --- | --- | --- | --- | --- |
| Li–Li | 3 | 2.529 | 0.0081 | 0.0110 | 0.0155 | 2.402 to 2.594 | 0.0134 to 0.0166 |
| Li–O | 16 | 2.027 | 0.0016 | 0.0089 | 0.0133 | 1.959 to 2.074 | 0.0102 to 0.0174 |
| Sr–Li from 2.84 Å | 2 | 2.840 | 0.0000 | 0.0064 | 0.0099 | 2.839 to 2.840 | 0.0099 to 0.0100 |
| Sr–Li from 3.09 Å | 12 | 3.444 | 0.0449 | 0.0079 | 0.0151 | 3.094 to 3.744 | 0.0124 to 0.0173 |
| Li–Th from 2.95 Å | 10 | 3.076 | 0.0102 | 0.0061 | 0.0092 | 2.946 to 3.207 | 0.0076 to 0.0111 |
| Li–Th from 3.45 Å | 2 | 3.448 | 0.0000 | 0.0071 | 0.0123 | 3.448 to 3.448 | 0.0122 to 0.0123 |
| Li–Th from 3.68 Å | 2 | 3.677 | 0.0000 | 0.0062 | 0.0107 | 3.677 to 3.677 | 0.0106 to 0.0107 |
| Sr–O from 2.52 Å | 12 | 2.582 | 0.0022 | 0.0046 | 0.0099 | 2.515 to 2.652 | 0.0077 to 0.0127 |
| Sr–O from 3.15 Å | 2 | 3.155 | 0.0000 | 0.0058 | 0.0184 | 3.154 to 3.157 | 0.0184 to 0.0184 |
| Th–O | 14 | 2.405 | 0.0011 | 0.0035 | 0.0062 | 2.363 to 2.452 | 0.0051 to 0.0072 |

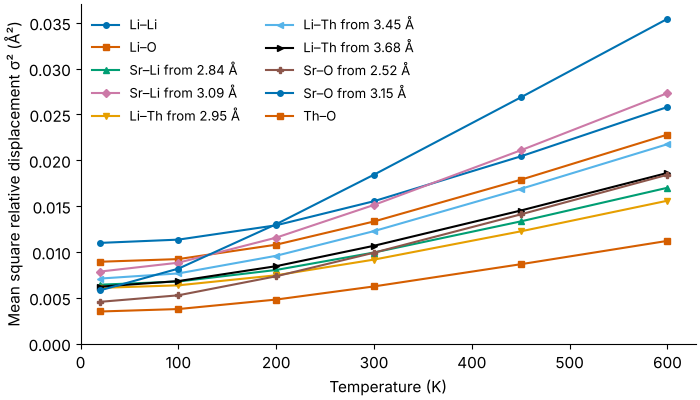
The mean σ² of each kind of near contact in F1. A stiff bond has a small value that rises slowly.

### Pair distribution

Every pair within 13.5 Å adds a Gaussian of variance σ² at its distance. With ρᵢⱼ(r) the pairs of two elements per Å and per atom, each counted from both of its atoms, ρ the atoms per Å³ and w an element's weight, G(r) = Σ wᵢ·wⱼ·ρᵢⱼ(r)/(⟨w⟩²·r) − 4πr·ρ. Here ρ = 1/13.313. For X-rays w is taken as the atomic number, and for neutrons it is the natural element's scattering length in pymatgen's table. That length is negative for Li, whose pairs with the other elements give negative peaks. At 300 K, in 1/Å²:

| r (Å) | X-rays | neutrons |
| --- | --- | --- |
| 1.20 | −1.13 | −1.13 |
| 1.30 | −1.23 | −1.23 |
| 1.40 | −1.32 | −1.32 |
| 1.50 | −1.42 | −1.42 |
| 1.60 | −1.51 | −1.51 |
| 1.70 | −1.60 | −1.65 |
| 1.80 | −1.66 | −2.03 |
| 1.90 | −1.68 | −2.88 |
| 2.00 | −1.71 | −3.58 |
| 2.10 | −1.84 | −3.29 |
| 2.20 | −1.72 | −2.11 |
| 2.30 | 0.78 | 2.75 |
| 2.40 | 3.84 | 8.54 |
| 2.50 | 1.73 | 5.90 |
| 2.60 | −0.58 | 2.25 |
| 2.70 | −1.70 | −0.26 |
| 2.80 | −2.15 | −1.46 |
| 2.90 | −1.97 | −1.45 |
| 3.00 | −1.59 | −0.41 |
| 3.10 | −1.62 | 0.39 |
| 3.20 | −1.97 | −0.64 |
| 3.30 | −2.36 | −2.03 |
| 3.40 | −2.37 | −2.76 |
| 3.50 | −1.91 | −2.47 |
| 3.60 | −0.38 | −1.44 |
| 3.70 | 5.45 | 1.26 |
| 3.80 | 9.12 | 2.52 |
| 3.90 | 7.23 | 1.69 |
| 4.00 | 0.96 | 0.25 |
| 4.10 | −0.25 | 0.51 |
| 4.20 | −0.76 | 0.47 |
| 4.30 | −2.37 | −1.20 |
| 4.40 | −2.86 | −2.13 |
| 4.50 | −2.16 | −1.60 |
| 4.60 | −0.31 | 0.05 |
| 4.70 | 1.22 | 0.98 |
| 4.80 | 0.81 | 1.23 |
| 4.90 | 0.47 | 1.73 |
| 5.00 | −0.91 | 0.64 |
| 5.10 | −2.45 | −0.77 |
| 5.20 | −2.33 | −1.29 |
| 5.30 | −1.14 | −0.53 |
| 5.40 | −0.12 | 0.31 |
| 5.50 | −0.42 | −0.31 |
| 5.60 | −2.05 | −1.14 |
| 5.70 | −2.09 | −0.69 |
| 5.80 | 1.46 | 0.80 |
| 5.90 | 4.31 | 2.09 |
| 6.00 | 1.80 | 2.08 |
| 6.10 | −0.54 | 1.38 |
| 6.20 | 1.42 | 1.89 |
| 6.30 | 2.91 | 2.30 |
| 6.40 | 3.13 | 1.58 |
| 6.50 | 2.42 | 0.10 |
| 6.60 | −0.54 | −1.55 |
| 6.70 | −2.19 | −2.84 |
| 6.80 | −3.20 | −3.89 |
| 6.90 | −2.05 | −3.15 |
| 7.00 | −0.04 | −1.19 |
| 7.10 | −0.67 | −0.22 |
| 7.20 | −2.48 | −0.89 |
| 7.30 | −2.30 | −1.07 |
| 7.40 | 1.73 | 1.20 |
| 7.50 | 2.91 | 2.34 |
| 7.60 | −0.54 | 0.84 |
| 7.70 | −1.43 | −0.15 |
| 7.80 | −1.53 | −0.95 |
| 7.90 | −1.19 | −1.24 |
| 8.00 | −0.67 | −0.76 |

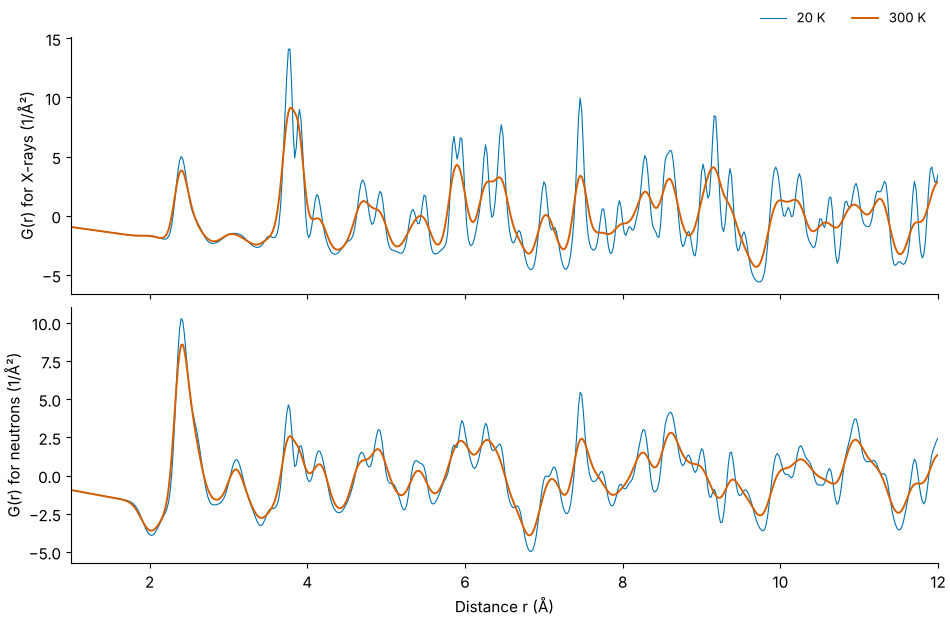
The reduced pair distribution function of F1 at 20 and 300 K, weighted for X-rays and for neutrons. The peaks' widths come from harmonic vibration alone, with no instrument's blur.

### Kinetic energies and isotopes

An atom's kinetic energy K is half of its share of every mode's energy, and its mean force constant is its mass times its mean square angular frequency. K exceeds the classical 3kT/2 by an amount that, when hot, goes as the force constant over the mass, so among one element's sites the stiffest draws the heavy isotopes most. Modes too soft to count elsewhere are given their classical energy here. For a nominal isotope one unit heavier than the element's mean mass m, whether or not it has one, ln β = (K/kT − 3/2)/(m + 1), to first order in the mass. For the first site below at 300 K that is (51.058/25.852 − 1.5)/(6.94 + 1) = 59.83×10⁻³. Between two phases at equilibrium the difference of their 1000 ln β is the vibrational part of the fractionation, per thousand. In the heaviest elements the nucleus's size matters more.

| Element | Atoms | Nearest neighbour (Å) | K at 20 K (meV) | K at 300 K | K at 600 K | Force constant (N/m) | 1000 ln β at 300 K | At 600 K |
| --- | --- | --- | --- | --- | --- | --- | --- | --- |
| Li | 1 | 1.960 | 37.974 | 51.058 | 84.057 | 73 | 59.83 | 15.84 |
| Li | 1 | 1.959 | 38.041 | 51.098 | 84.079 | 73 | 60.02 | 15.89 |
| Li | 1 | 1.989 | 39.944 | 52.086 | 84.605 | 79 | 64.83 | 17.17 |
| Li | 1 | 1.989 | 40.022 | 52.126 | 84.626 | 79 | 65.03 | 17.22 |
| O | 1 | 2.051 | 31.598 | 47.579 | 82.157 | 119 | 20.03 | 5.23 |
| O | 1 | 2.007 | 32.582 | 48.049 | 82.406 | 125 | 21.10 | 5.52 |
| O | 1 | 1.960 | 31.642 | 47.616 | 82.178 | 119 | 20.11 | 5.26 |
| O | 1 | 1.989 | 32.511 | 48.072 | 82.426 | 126 | 21.15 | 5.54 |
| O | 1 | 1.989 | 32.551 | 48.094 | 82.438 | 126 | 21.20 | 5.55 |
| O | 1 | 1.959 | 31.581 | 47.587 | 82.163 | 119 | 20.05 | 5.24 |
| O | 1 | 2.009 | 32.544 | 48.028 | 82.395 | 125 | 21.05 | 5.51 |
| O | 1 | 2.051 | 31.613 | 47.589 | 82.162 | 119 | 20.05 | 5.24 |
| Sr | 1 | 2.515 | 12.753 | 40.407 | 78.384 | 116 | 0.71 | 0.18 |
| Sr | 1 | 2.515 | 12.773 | 40.411 | 78.386 | 116 | 0.71 | 0.18 |
| Th | 1 | 2.363 | 12.003 | 40.430 | 78.402 | 314 | 0.27 | 0.07 |
| Th | 1 | 2.363 | 11.997 | 40.428 | 78.401 | 314 | 0.27 | 0.07 |

## Limits

As a test, six supercells were drawn from the harmonic phonons' own distribution of displacements, with zero-point motion. This is the rms force that the harmonic constants miss in them, as a share of the whole, at the first of 100, 300 and 600 K where it passes 40%. A large share need not shift an element's mean frequency much.

| T (K) | All atoms of F1 | Li | O | Sr | Th |
| --- | --- | --- | --- | --- | --- |
| 600 | 36% | 45% | 35% | 34% | 31% |

The motion is harmonic, so the peaks are symmetric. These values have no error bar of their own. As relaxed in the potential, F1 has only the symmetry P1 within the tolerance used, so tensors' entries that DFT's P-1 forbids, and small differences between its equal sites, shouldn't be trusted. This potential isn't exactly invariant under rotation, so that need not be a real distortion. With the force constants interpolated between the supercell's own wave vectors, F1 has imaginary modes down to 0.61i THz, which are left out of any sum that meets them. They may be artefacts of that interpolation. False softness tends to overstate the atoms' thermal motion, and makes other values that hang on the lowest modes less sure. For Li in F1 45% of the rms force isn't harmonic at 600 K, so that element's motion is rough from there. No separate long-range electric term is added to the phonons, so the splitting of longitudinal from transverse optical modes is missing at Γ and rough near it.
